# The electronic properties of each polymorph of In3Ag3N4O16

The nominal charges in In3Ag3N4O16 are In +3, Ag +1, N +5 and O -2. A search with a learned interatomic potential found its low states, of which a few were chosen to stand for the rest. The states were relaxed in DFT (VASP 6.6.1, r²SCAN+rVV10, PAW, a cutoff of 600 eV, no spin-orbit coupling and no U), keeping their symmetry. They were picked by the potential's energies, as the lowest states of the close polymorphs and of some unlike ones, so some low states are left out. The relaxations used a coarser k-mesh than the final energies and bands. A structure is given by its space group, its conventional cell in Å and degrees, and one atom of each site, with its Wyckoff position and fractional coordinates. Wave vectors and meshes refer to the primitive cell that was calculated, which isn't always the one printed. An atom's neighbours are those within 1.2 times the distance of its nearest, with each distance scaled by the two atoms' covalent radii, and any within the sum of those radii.

The states, with their space group (at a looser tolerance than in the listed structures), their energy in meV per atom above the lowest in DFT and in the learned potential, their volume in Å³/atom, and their r²SCAN+rVV10 gap in eV:
S7 (an ordered state), P1: 0.0, +2.5, 12.38, 1.79 (4.35 in the hybrid)
S10 (an ordered state), P1: +1.4, +2.9, 12.34, 1.86 (4.46 in the hybrid)
S8 (an ordered state), P1: +2.2, +2.6, 12.74, 1.88 (4.32 in the hybrid), not fully relaxed
S4 (an ordered state), P1: +2.2, +1.6, 12.62, 1.92 (4.39 in the hybrid)
S3 (an ordered state), P1: +2.4, +1.5, 12.56, 2.08 (4.57 in the hybrid)
S2 (an ordered state), P1: +2.9, +0.1, 13.16, 1.79 (4.32 in the hybrid)
S5 (an ordered state), P1: +3.7, +1.7, 12.70, 1.90 (4.39 in the hybrid)
S6 (an ordered state), P1: +4.2, +2.0, 12.76, 1.88 (4.40 in the hybrid), not fully relaxed
S1 (an ordered state), P1: +4.5, 0.0, 13.21, 1.77 (4.27 in the hybrid)
S23 (an ordered state), P1: +6.6, +4.9, 12.64, 1.78 (4.26 in the hybrid)
The hybrid's share of exact exchange is 1/ε∞. For S1, S5, S4, S2, S10, S23, S3, S6 and S8 it was taken from another low structure's ε∞. Any other ordering takes its framework's.

The polymorphs in DFT, with the static energy of the lowest state calculated for each, in meV per atom above the lowest of all and then against the competing mixture:
S7: 0.0, +58.9
S10: +1.4, +60.3
S8: +2.2, +61.1
S4: +2.2, +61.1
S3: +2.4, +61.3
S2: +2.9, +61.7
S5: +3.7, +62.6
S6: +4.2, +63.1
S1: +4.5, +63.4
S23: +6.6, +65.5
In static DFT In3Ag3N4O16 lies 58.9 meV/atom above In2O3, AgNO3 and InN5O14, which are DFT's lowest mixture of the solids that the potential put in a mixture at any temperature. With the potential's free energies shifted by DFT, the lowest polymorph with DFT and its free energy above the products in meV per atom are S7 at +58.4 at 100 K, S10 at +62.2 at 300 K, S10 at +82.4 at 450 K, S10 at +145.1 at 600 K and S10 at +274.1 at 900 K. On that basis, at 100 K In3Ag3N4O16 is unstable, and would split into AgNO3, In2O3 and InN5O14; at 300 K it is unstable, and would split into AgNO3, In2O3, N2 gas and O2 gas; at 450 and 600 K it is unstable, and would split into InAgO2, N2 gas and O2 gas; at 900 K it is unstable, and would split into Ag, In2O3, N2 gas and O2 gas.

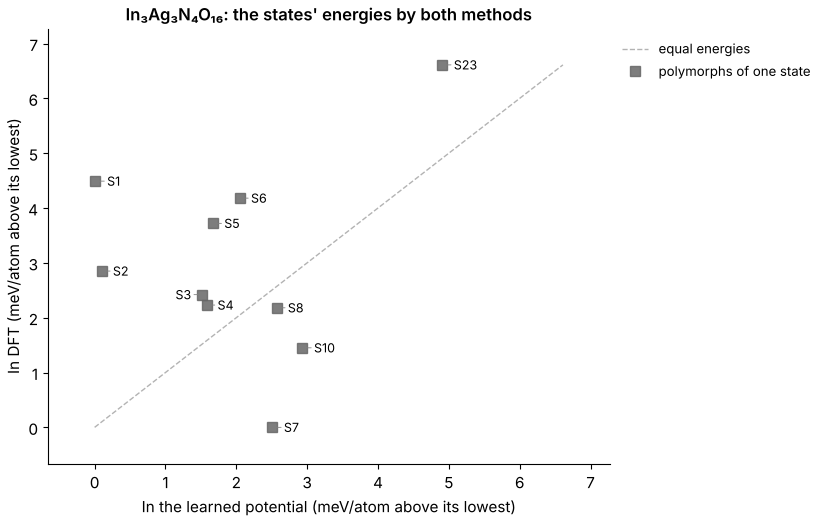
The static energies of the 10 states calculated in r²SCAN+rVV10 against the learned potential's, by polymorph. DFT puts S7 lowest, and the potential's lowest of these, S1, 4.5 meV/atom above it. After a common shift the two differ by 2.0 meV/atom, as a root mean square.

## Each polymorph's properties

The polymorphs' properties are for static structures, with no thermal expansion and no shift of the gap by vibrations.

Polymorph S7, which is taken as one ordered structure:
volume: 12.38 Å³/atom
r²SCAN+rVV10 gap: 1.794 eV
r²SCAN+rVV10 direct gap: 1.862 eV
gap in the hybrid: 4.351 eV
mean inverse hole mass: 0.17 per electron mass
mean inverse electron mass: 1.64 per electron mass
framework's ε∞: 3.61

Polymorph S10, which is taken as one ordered structure:
volume: 12.34 Å³/atom
r²SCAN+rVV10 gap: 1.864 eV
r²SCAN+rVV10 direct gap: 1.977 eV
gap in the hybrid: 4.464 eV
mean inverse hole mass: 0.24 per electron mass
mean inverse electron mass: 1.64 per electron mass

Polymorph S8, which is taken as one ordered structure:
volume: 12.74 Å³/atom
r²SCAN+rVV10 gap: 1.876 eV
r²SCAN+rVV10 direct gap: 1.915 eV
gap in the hybrid: 4.324 eV
mean inverse hole mass: 0.22 per electron mass
mean inverse electron mass: 1.78 per electron mass

Polymorph S4, which is taken as one ordered structure:
volume: 12.62 Å³/atom
r²SCAN+rVV10 gap: 1.923 eV
r²SCAN+rVV10 direct gap: 1.923 eV
gap in the hybrid: 4.392 eV
mean inverse hole mass: 0.27 per electron mass
mean inverse electron mass: 1.82 per electron mass

Polymorph S3, which is taken as one ordered structure:
volume: 12.56 Å³/atom
r²SCAN+rVV10 gap: 2.075 eV
r²SCAN+rVV10 direct gap: 2.087 eV
gap in the hybrid: 4.568 eV
mean inverse hole mass: 0.19 per electron mass
mean inverse electron mass: 1.58 per electron mass

Polymorph S2, which is taken as one ordered structure:
volume: 13.16 Å³/atom
r²SCAN+rVV10 gap: 1.792 eV
r²SCAN+rVV10 direct gap: 1.792 eV
gap in the hybrid: 4.318 eV
mean inverse hole mass: 0.15 per electron mass
mean inverse electron mass: 1.74 per electron mass

Polymorph S5, which is taken as one ordered structure:
volume: 12.70 Å³/atom
r²SCAN+rVV10 gap: 1.904 eV
r²SCAN+rVV10 direct gap: 1.904 eV
gap in the hybrid: 4.394 eV
mean inverse hole mass: 0.25 per electron mass
mean inverse electron mass: 1.85 per electron mass

Polymorph S6, which is taken as one ordered structure:
volume: 12.76 Å³/atom
r²SCAN+rVV10 gap: 1.881 eV
r²SCAN+rVV10 direct gap: 1.881 eV
gap in the hybrid: 4.402 eV
mean inverse hole mass: 0.13 per electron mass
mean inverse electron mass: 1.70 per electron mass

Polymorph S1, which is taken as one ordered structure:
volume: 13.21 Å³/atom
r²SCAN+rVV10 gap: 1.771 eV
r²SCAN+rVV10 direct gap: 1.771 eV
gap in the hybrid: 4.268 eV
mean inverse hole mass: 0.17 per electron mass
mean inverse electron mass: 1.75 per electron mass

Polymorph S23, which is taken as one ordered structure:
volume: 12.64 Å³/atom
r²SCAN+rVV10 gap: 1.781 eV
r²SCAN+rVV10 direct gap: 1.801 eV
gap in the hybrid: 4.264 eV
mean inverse hole mass: 0.07 per electron mass
mean inverse electron mass: 1.82 per electron mass

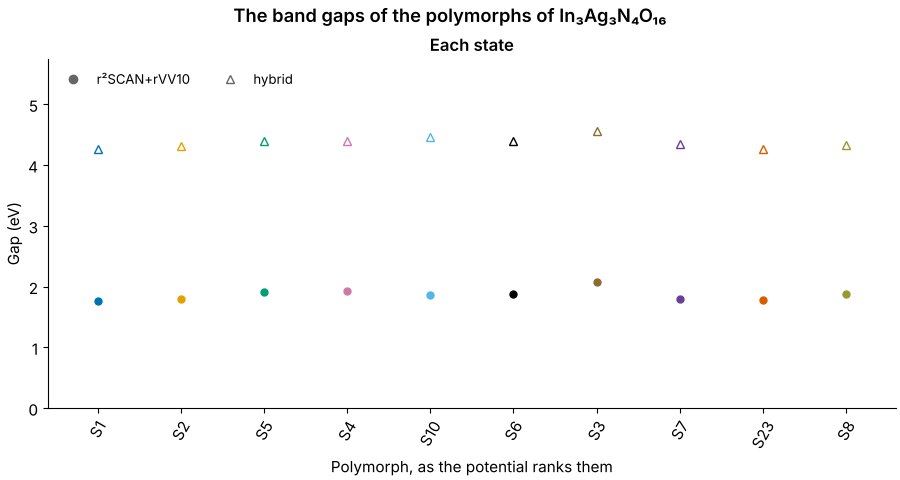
The gaps of each polymorph's states that have DFT, with the hybrid's as triangles; in r²SCAN+rVV10 S1 has 1.77 eV.

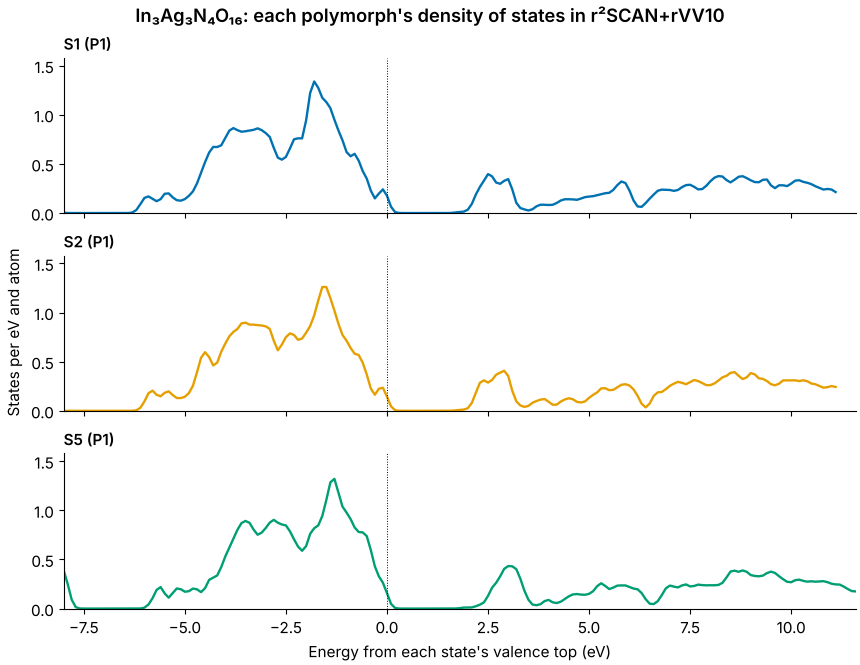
The density of states of S1, S2 and S5, the lowest 3 polymorphs in the potential at 300 K that have DFT. Each state's valence top is put at 0, and each is smeared by 0.1 eV.
